# Phonon polaritons: Zn3Ag2As2O9, polymorph S1

The nominal charges in Zn3Ag2As2O9 are Zn +2, Ag +1, As +5 and O -2.

The modes are from r²SCAN+rVV10, and the response to a field from r²SCAN, in our DFT code.

Light and a polar vibration of the same frequency mix into a phonon polariton. Its wave vector is k = 2πν√ε(ν), where ε(ν) is ε∞ plus each mode's S/(ν₀² − ν²). The strengths S follow from the Born charges and the modes, and are printed in the log of the infrared spectrum.

With ε∞ of 3.917, 3.914 and 3.970 along x, y and z, and without damping, these give the following. A dash marks a negative permittivity, at which no wave travels. Only the diagonal is used, which is approximate in a crystal of this low symmetry.

| cm⁻¹ | ε xx | ε yy | ε zz | k/2π along x, y, z's fields (cm⁻¹) |
| --- | --- | --- | --- | --- |
| 15.4 | 8.84 | 12.56 | 11.59 | 46 55 52 |
| 30.4 | 9.04 | 14.13 | 11.83 | 91 114 105 |
| 45.4 | 40.38 | 482.42 | 13.13 | 288 997 165 |
| 60.4 | 9.29 | 9.19 | 13.41 | 184 183 221 |
| 75.4 | 9.51 | 12.58 | 11.30 | 233 267 253 |
| 90.4 | 8.96 | 29.42 | 10.41 | 271 490 292 |
| 105.4 | 11.71 | 9.53 | 13.39 | 361 325 386 |
| 120.4 | 11.91 | 10.46 | 17.48 | 415 389 503 |
| 135.4 | 11.40 | 4.91 | 16.38 | 457 300 548 |
| 150.4 | -32.47 | -6.33 | -27.27 | – – – |
| 165.4 | 4.83 | 14.72 | 7.57 | 364 634 455 |
| 180.4 | 6.29 | -14.51 | -7.48 | 453 – – |
| 195.4 | 0.04 | 6.98 | -1.40 | 40 516 – |
| 210.4 | 8.89 | -0.46 | 13.70 | 627 – 779 |
| 225.4 | 25.01 | 5.51 | 5.36 | 1127 529 522 |
| 240.4 | -3.46 | 4.30 | 3.31 | – 498 437 |
| 255.4 | 13.83 | 11.04 | 87.59 | 950 848 2390 |
| 270.4 | 3.95 | 1.20 | -2.59 | 538 296 – |
| 285.4 | 6.75 | 4.64 | 2.48 | 742 615 449 |
| 300.4 | 6.52 | 4.86 | 5.69 | 767 662 717 |
| 315.4 | 3.15 | 6.05 | 11.28 | 559 776 1059 |
| 330.4 | 2.95 | 6.20 | -9.35 | 567 823 – |
| 345.4 | 5.82 | 8.84 | 1.36 | 833 1027 403 |
| 360.4 | 9.01 | 20.81 | 5.35 | 1082 1644 833 |
| 375.4 | 36.75 | -106.06 | 38.14 | 2276 – 2319 |
| 390.4 | 5.57 | -0.63 | -0.60 | 921 – – |
| 405.4 | 5.21 | 4.21 | 5.63 | 926 832 962 |
| 420.4 | 8.11 | 2.93 | 8.01 | 1197 720 1190 |
| 435.4 | 3.14 | 3.51 | -1.46 | 771 816 – |
| 450.4 | 7.54 | 5.00 | 1.61 | 1236 1007 572 |
| 465.4 | -78283.94 | -1923.27 | -4772.03 | – – – |
| 480.4 | -8.24 | -2.39 | 0.12 | – – 169 |
| 495.4 | 0.69 | 7.67 | 3.89 | 410 1372 977 |
| 510.4 | 0.82 | -5.36 | -0.76 | 463 – – |
| 525.4 | 2.40 | 2.07 | 2.03 | 814 756 749 |
| 540.4 | 3.61 | 15.05 | 3.76 | 1027 2096 1048 |
| 555.4 | 3.52 | 1.72 | 2.90 | 1042 727 946 |
| 570.4 | 4.03 | 2.93 | 3.30 | 1145 976 1037 |
| 585.4 | 4.54 | 3.59 | 3.64 | 1247 1110 1117 |
| 600.4 | 5.19 | 4.17 | 4.02 | 1367 1225 1203 |
| 615.4 | 6.27 | 4.86 | 4.56 | 1540 1357 1314 |
| 630.4 | 9.57 | 6.46 | 6.04 | 1950 1603 1550 |
| 645.4 | -11.28 | -1.93 | -2.72 | – – – |
| 660.4 | 1.65 | 3.69 | 2.83 | 849 1269 1111 |
| 675.4 | 3.47 | 4.78 | 3.67 | 1258 1476 1293 |
| 690.4 | 4.57 | 5.69 | 4.19 | 1477 1648 1414 |
| 705.4 | 5.76 | 6.90 | 4.73 | 1693 1853 1534 |
| 720.4 | 7.77 | 9.11 | 5.53 | 2007 2175 1694 |
| 735.4 | 15.15 | 16.08 | 7.83 | 2862 2949 2058 |
| 750.4 | -32.01 | -124.89 | -16.14 | – – – |
| 765.4 | 2.40 | -5.31 | 4.08 | 1185 – 1547 |
| 780.4 | -3.60 | -1.20 | 3.59 | – – 1478 |
| 795.4 | 0.62 | 2.23 | 4.95 | 627 1188 1770 |
| 810.4 | 0.90 | 29.74 | 39.27 | 768 4419 5078 |
| 825.4 | -17.98 | -2.79 | -8.66 | – – – |
| 840.4 | -0.26 | 0.16 | 2.39 | – 332 1299 |
| 855.4 | 0.84 | 0.93 | 5.18 | 782 824 1947 |
| 870.4 | 1.42 | 1.42 | 52.79 | 1036 1036 6324 |
| 885.4 | 1.71 | 1.69 | -2.13 | 1158 1152 – |
| 900.4 | 1.96 | 1.93 | 0.35 | 1261 1252 534 |
| 915.4 | 2.15 | 2.12 | 1.23 | 1344 1333 1014 |
| 930.4 | 2.31 | 2.27 | 1.70 | 1414 1403 1214 |
| 945.4 | 2.44 | 2.40 | 2.01 | 1476 1465 1341 |
| 960.4 | 2.55 | 2.51 | 2.24 | 1532 1521 1436 |
| 975.4 | 2.64 | 2.60 | 2.41 | 1585 1574 1513 |
| 990.4 | 2.72 | 2.69 | 2.54 | 1633 1623 1579 |
| 1005.4 | 2.79 | 2.76 | 2.65 | 1680 1670 1638 |
| 1020.4 | 2.86 | 2.82 | 2.75 | 1724 1714 1691 |
| 1035.4 | 2.91 | 2.88 | 2.83 | 1767 1757 1741 |
| 1050.4 | 2.96 | 2.93 | 2.90 | 1808 1799 1788 |
| 1065.4 | 3.01 | 2.98 | 2.96 | 1849 1839 1833 |
| 1080.4 | 3.05 | 3.02 | 3.01 | 1888 1879 1876 |
| 1095.4 | 3.09 | 3.06 | 3.06 | 1926 1918 1917 |
| 1110.4 | 3.13 | 3.10 | 3.11 | 1964 1956 1958 |

Where some of the whole tensor's principal values are negative and others positive the crystal is hyperbolic, and guides light on cones. These are the ranges over which the number of negative values stays the same, leaving out those narrower than 3 cm⁻¹:

| From (cm⁻¹) | To (cm⁻¹) | Signs |
| --- | --- | --- |
| 46 | 50 | one principal value negative |
| 101 | 105 | one principal value negative |
| 130 | 134 | one principal value negative |
| 150 | 153 | two negative |
| 153 | 156 | one principal value negative |
| 158 | 165 | one principal value negative |
| 176 | 191 | one principal value negative |
| 191 | 201 | one principal value negative |
| 204 | 213 | one principal value negative |
| 217 | 224 | one principal value negative |
| 230 | 235 | one principal value negative |
| 236 | 241 | two negative |
| 245 | 251 | one principal value negative |
| 256 | 263 | one principal value negative |
| 263 | 267 | two negative |
| 267 | 279 | one principal value negative |
| 309 | 314 | one principal value negative |
| 325 | 345 | one principal value negative |
| 364 | 367 | one principal value negative |
| 377 | 386 | two negative |
| 387 | 397 | one principal value negative |
| 397 | 401 | two negative |
| 401 | 406 | one principal value negative |
| 408 | 415 | one principal value negative |
| 426 | 444 | one principal value negative |
| 466 | 476 | one principal value negative |
| 480 | 502 | one principal value negative |
| 505 | 522 | one principal value negative |
| 542 | 550 | one principal value negative |
| 642 | 664 | one principal value negative |
| 744 | 749 | one principal value negative |
| 749 | 758 | two negative |
| 759 | 774 | one principal value negative |
| 774 | 788 | two negative |
| 788 | 793 | one principal value negative |
| 794 | 797 | two negative |
| 797 | 803 | one principal value negative |
| 807 | 811 | one principal value negative |
| 815 | 824 | one principal value negative |
| 824 | 836 | two negative |
| 836 | 848 | one principal value negative |
| 872 | 897 | one principal value negative |

A flat face binds a surface polariton near where ε rises through −1, and a small sphere resonates where it rises through −2. Taking each axis as if it were isotropic, and leaving out crossings that lie within 1 cm⁻¹ of a mode with strength along that axis:

| Axis | ε = −1 (cm⁻¹) | ε = −2 (cm⁻¹) |
| --- | --- | --- |
| x | 153, 161, 177, 195, 258, 293, 312, 327, 383, 400, 410, 429, 471, 489, 507, 652, 747, 760, 784, 810, 814, 836 | 153, 161, 177, 194, 242, 257, 293, 312, 326, 382, 400, 410, 429, 471, 487, 506, 651, 747, 759, 782, 810, 813, 832 |
| y | 49, 93, 104, 109, 129, 132, 151, 186, 210, 232, 268, 366, 390, 398, 411, 481, 515, 547, 646, 772, 781, 823, 830 | 49, 93, 104, 108, 129, 132, 151, 186, 208, 231, 267, 366, 388, 398, 410, 481, 514, 546, 645, 771, 778, 822, 826 |
| z | 84, 131, 152, 162, 183, 196, 222, 239, 248, 261, 273, 339, 390, 411, 437, 479, 510, 647, 745, 754, 776, 819, 829, 890 | 84, 131, 152, 162, 182, 195, 222, 239, 247, 261, 271, 337, 388, 410, 434, 479, 509, 646, 745, 753, 775, 818, 828, 886 |

With a break of under 0.5 cm⁻¹ taken as none, the widest band in which ε is under −1 is 229.9–243.9 cm⁻¹ along x, 749.3–772.1 cm⁻¹ along y and 871.6–889.8 cm⁻¹ along z. Such a band can end within 1 cm⁻¹ of a mode, and so at a crossing that the table leaves out.

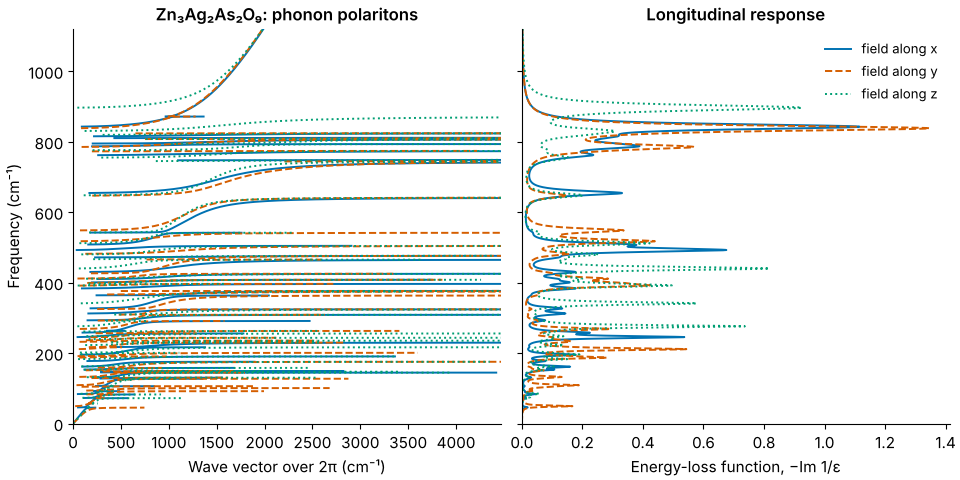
Left: the dispersion of light in polymorph S1 of Zn3Ag2As2O9, without damping, for a field along each Cartesian axis. No wave travels where a curve is missing. Right: the energy-loss function with the assumed widths, which peaks at the longitudinal frequencies.

The widest ranges over which it is hyperbolic without a break, on a grid with steps of 0.19 cm⁻¹, are 744–803, 807–848 and 176–213 cm⁻¹.
